# Powder patterns and thermal motion: Rb2Sr2AsN, polymorph F1

DFT here is VASP in r²SCAN+rVV10.

The nominal charges in Rb2Sr2AsN are Rb +1, Sr +2, As -3 and N -3.

The phonons here are calculated in the learned interatomic potential that was used for the structure search.

A powder pattern is how a laboratory would recognise the phase. The lines' places follow from the cell by Bragg's law, λ = 2d sin θ, and their strengths from the structure factor F = Σ f·exp(−2π² g·U·g)·exp(2πi g·r), summed over the atoms. Here g is the reciprocal vector of length 1/d, r an atom's place, U its tensor of mean square displacements, and f its scattering strength. For X-rays f starts at the atomic number and falls with sin θ/λ, and for neutrons it's a fixed length, which doesn't grow with the atomic number. Both come from standard tables for neutral, natural atoms. The wavelength is set to λ = 1.5406 Å (copper Kα₁) throughout.

Polymorph F1's values are those of ordering F1-1 (P-1, 48 atoms) alone. It stands for 100% of the weight at 300 K, which is its own and that of any other orderings that weren't calculated and are assigned to it. It is periodic, so disorder among the sites isn't included.

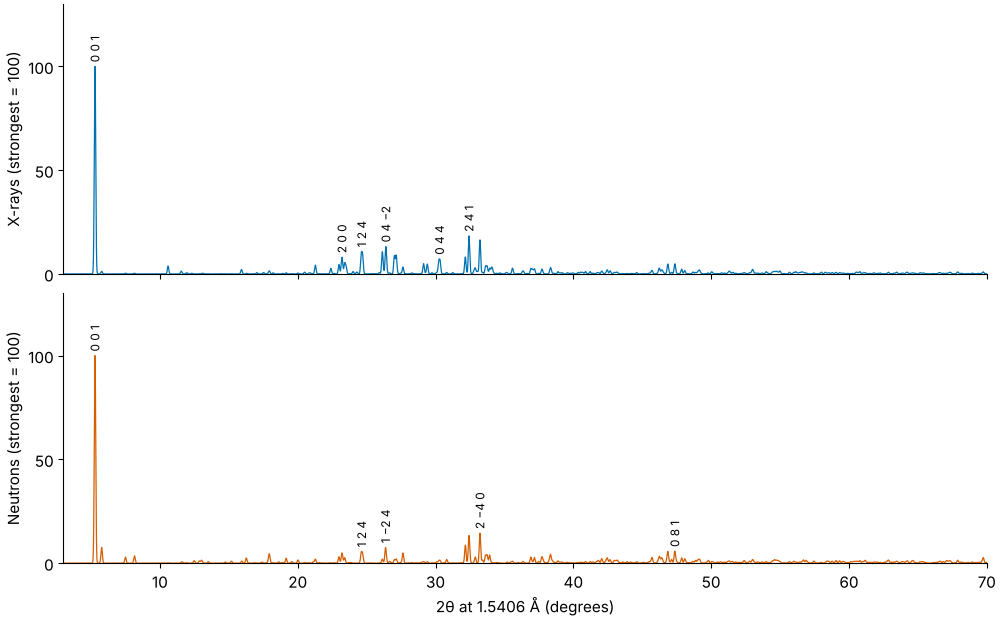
The calculated powder pattern of F1, for X-rays (top) and neutrons (bottom). Lines are given a full width of 0.12°, and some strong peaks are labelled, in the conventional cell of F1, by the reflection that adds the most at their top.

## Polymorph F1

DFT's static cell, in P-1, has a = 7.657, b = 15.335 and c = 16.750 Å, with α = 84.1°, β = 82.8° and γ = 88.7°. The thermal strain comes from the learned potential's phonons in twelve strained cells. To first order it is the elastic compliance times Σ E·γ/V, where E is a mode's energy with its zero-point part, γ its Grüneisen tensor and V the volume. At 300 K that gives 1.28%, 0.13% and 1.15% along a, b and c. The cell then has a = 7.756, b = 15.357 and c = 16.946 Å, with α = 85.1°, β = 81.2° and γ = 88.7°, which is 2.4% larger in volume. The fractional coordinates are left as DFT's.

### Thermal motion

An atom of mass m has U = Σ E·e·e*/(m·ω²), averaged over the mesh's wave vectors and summed over the branches, where E is a mode's energy with its zero-point part and e the atom's part of its eigenvector. These come from the learned potential's harmonic phonons, on a mesh of 12×6×6. A finite mesh misses a little of the longest waves' motion. At 300 K the distinct sites have the following, in Å², with B = 8π²U for the mean.

| Element and Wyckoff letter | x | y | z | Least U | Middle | Greatest | Mean U | B |
| --- | --- | --- | --- | --- | --- | --- | --- | --- |
| N i | 0.1518 | 0.1984 | 0.9251 | 0.0127 | 0.0145 | 0.0211 | 0.0161 | 1.27 |
| N i | 0.3215 | 0.0175 | 0.0573 | 0.0132 | 0.0155 | 0.0268 | 0.0185 | 1.46 |
| N i | 0.1366 | 0.6952 | 0.9278 | 0.0145 | 0.0158 | 0.0244 | 0.0182 | 1.44 |
| N i | 0.5661 | 0.9271 | 0.9414 | 0.0135 | 0.0152 | 0.0258 | 0.0182 | 1.43 |
| As i | 0.6795 | 0.2184 | 0.8058 | 0.0184 | 0.0211 | 0.0279 | 0.0224 | 1.77 |
| As i | 0.1570 | 0.4588 | 0.8108 | 0.0146 | 0.0255 | 0.0353 | 0.0251 | 1.98 |
| As i | 0.6698 | 0.7179 | 0.8091 | 0.0163 | 0.0223 | 0.0351 | 0.0246 | 1.94 |
| As i | 0.1593 | 0.9611 | 0.8039 | 0.0176 | 0.0192 | 0.0261 | 0.0210 | 1.66 |
| Rb i | 0.2779 | 0.7754 | 0.3990 | 0.0376 | 0.0838 | 0.1037 | 0.0750 | 5.93 |
| Rb i | 0.1745 | 0.2308 | 0.7337 | 0.0316 | 0.0620 | 0.1254 | 0.0730 | 5.76 |
| Rb i | 0.7660 | 0.5032 | 0.3949 | 0.0432 | 0.0900 | 0.0962 | 0.0765 | 6.04 |
| Rb i | 0.7177 | 0.4545 | 0.7348 | 0.0423 | 0.0627 | 0.0903 | 0.0651 | 5.14 |
| Rb i | 0.3013 | 0.2699 | 0.3955 | 0.0411 | 0.0744 | 0.1022 | 0.0726 | 5.73 |
| Rb i | 0.1470 | 0.7455 | 0.7334 | 0.0345 | 0.0619 | 0.0759 | 0.0574 | 4.54 |
| Rb i | 0.7727 | 0.0016 | 0.3997 | 0.0353 | 0.0746 | 0.0852 | 0.0650 | 5.14 |
| Rb i | 0.6949 | 0.9606 | 0.7490 | 0.0318 | 0.0463 | 0.0544 | 0.0442 | 3.49 |
| Sr i | 0.3752 | 0.3133 | 0.8994 | 0.0133 | 0.0155 | 0.0451 | 0.0246 | 1.95 |
| Sr i | 0.0785 | 0.9106 | 0.1018 | 0.0113 | 0.0137 | 0.0378 | 0.0209 | 1.65 |
| Sr i | 0.3894 | 0.0805 | 0.9000 | 0.0113 | 0.0146 | 0.0218 | 0.0159 | 1.25 |
| Sr i | 0.0871 | 0.6859 | 0.0792 | 0.0123 | 0.0153 | 0.0204 | 0.0160 | 1.26 |
| Sr i | 0.3619 | 0.8196 | 0.9009 | 0.0115 | 0.0143 | 0.0360 | 0.0206 | 1.63 |
| Sr i | 0.0855 | 0.4074 | 0.1002 | 0.0137 | 0.0156 | 0.0441 | 0.0245 | 1.93 |
| Sr i | 0.3755 | 0.5887 | 0.8917 | 0.0130 | 0.0153 | 0.0326 | 0.0203 | 1.60 |
| Sr i | 0.1159 | 0.1739 | 0.0768 | 0.0142 | 0.0151 | 0.0181 | 0.0158 | 1.25 |

| T (K) | Mean U of N | Mean U of As | Mean U of Rb | Mean U of Sr |
| --- | --- | --- | --- | --- |
| 0 | 0.0044 | 0.0027 | 0.0049 | 0.0022 |
| 100 | 0.0077 | 0.0082 | 0.0224 | 0.0070 |
| 200 | 0.0125 | 0.0157 | 0.0442 | 0.0133 |
| 300 | 0.0178 | 0.0233 | 0.0661 | 0.0198 |
| 400 | 0.0232 | 0.0309 | 0.0880 | 0.0263 |
| 600 | 0.0342 | 0.0463 | 0.1320 | 0.0394 |
| 900 | 0.0509 | 0.0693 | 0.1979 | 0.0591 |

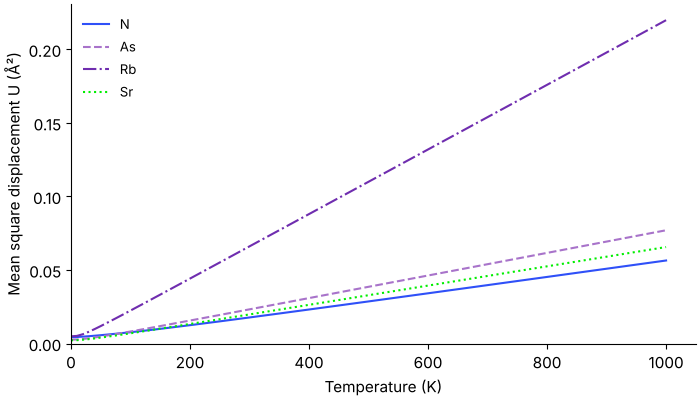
The harmonic mean square displacement along one direction in F1, averaged over directions and over each element's atoms. What remains at 0 K is zero-point motion.

### The strongest X-ray line, worked through

For 0 0 1, d = 16.6881 Å, so 2θ = 5.29° and sin θ/λ = 0.0300 per Å. Each element's sum is over its atoms in the calculated cell of 48, and holds their phases and thermal factors.

| Element | f (electrons) | Sum, real part | Imaginary part |
| --- | --- | --- | --- |
| N | 6.91 | 7.306 | 0.000 |
| As | 32.72 | 2.816 | 0.000 |
| Rb | 36.59 | −6.984 | 0.000 |
| Sr | 37.53 | 13.132 | 0.000 |

Adding f times each sum gives |F| = 380.0 electrons. The line's strength is |F|² times the number of equivalent reflections, 2, times the Lorentz and polarisation factor (1 + cos²2θ)/(sin²θ·cos θ) = 935.7. Neutrons have the same form without the factor 1 + cos²2θ.

### Lines

From 2θ = 3.1° to 70°, 82 distinct reflections reach 1% of the strongest for X-rays or for neutrons. Reflections that overlap are listed apart.

| h k l | d (Å) | 2θ (°) | Equivalents | X-ray F (electrons) | X-ray strength (strongest = 100) | Neutron F (fm) | Neutron strength (strongest = 100) |
| --- | --- | --- | --- | --- | --- | --- | --- |
| 0 0 1 | 16.6881 | 5.29 | 2 | 380.0 | 100.0 | 129.6 | 100.0 |
| 0 1 0 | 15.2991 | 5.77 | 2 | 46.5 | 1.3 | 38.9 | 7.6 |
| 0 1 1 | 11.7781 | 7.50 | 2 | 32.8 | 0.4 | 31.4 | 2.9 |
| 0 1 −1 | 10.8353 | 8.15 | 2 | 34.7 | 0.4 | 37.5 | 3.5 |
| 0 0 2 | 8.3441 | 10.59 | 2 | 148.9 | 3.8 | 10.8 | 0.2 |
| 0 1 −2 | 7.0809 | 12.49 | 2 | 29.4 | 0.1 | 33.5 | 1.2 |
| 1 1 0 | 6.8789 | 12.86 | 2 | 29.1 | 0.1 | 31.8 | 1.0 |
| 1 1 1 | 6.7881 | 13.03 | 2 | 34.8 | 0.1 | 35.9 | 1.3 |
| 0 0 3 | 5.5627 | 15.92 | 2 | 166.0 | 2.1 | 14.5 | 0.1 |
| 1 2 1 | 5.4471 | 16.26 | 2 | 40.8 | 0.1 | 45.2 | 1.3 |
| 1 2 0 | 5.4401 | 16.28 | 2 | 48.1 | 0.2 | 43.5 | 1.2 |
| 1 2 2 | 4.9508 | 17.90 | 2 | 117.7 | 0.8 | 70.4 | 2.6 |
| 1 2 −1 | 4.9352 | 17.96 | 2 | 125.0 | 0.9 | 71.4 | 2.7 |
| 1 −2 2 | 4.6285 | 19.16 | 2 | 103.2 | 0.5 | 72.1 | 2.4 |
| −1 2 2 | 4.4318 | 20.02 | 2 | 97.1 | 0.4 | 59.9 | 1.5 |
| 0 0 4 | 4.1720 | 21.28 | 2 | 320.3 | 4.2 | 71.7 | 1.9 |
| 1 −2 3 | 3.9661 | 22.40 | 2 | 269.5 | 2.7 | 4.3 | 0.0 |
| 2 0 1 | 3.8650 | 22.99 | 2 | 359.6 | 4.5 | 96.6 | 3.0 |
| 2 0 0 | 3.8323 | 23.19 | 2 | 372.7 | 4.8 | 89.4 | 2.6 |
| 0 4 0 | 3.8248 | 23.24 | 2 | 345.5 | 4.1 | 95.0 | 2.9 |
| 0 4 1 | 3.7978 | 23.40 | 2 | 379.6 | 4.9 | 89.8 | 2.5 |
| −1 2 3 | 3.7816 | 23.51 | 2 | 318.6 | 3.4 | 13.8 | 0.1 |
| 2 0 2 | 3.7017 | 24.02 | 2 | 188.4 | 1.1 | 0.9 | 0.0 |
| 1 2 4 | 3.6147 | 24.61 | 2 | 532.6 | 8.6 | 123.9 | 4.4 |
| 1 2 −3 | 3.6006 | 24.71 | 2 | 524.9 | 8.3 | 121.3 | 4.2 |
| 2 0 3 | 3.4060 | 26.14 | 2 | 610.6 | 10.0 | 83.2 | 1.8 |
| 1 −2 4 | 3.3777 | 26.37 | 2 | 425.4 | 4.8 | 158.4 | 6.3 |
| 0 4 −2 | 3.3718 | 26.41 | 2 | 606.3 | 9.6 | 81.3 | 1.7 |
| 2 0 −2 | 3.2983 | 27.01 | 2 | 584.5 | 8.6 | 83.7 | 1.7 |
| 0 4 3 | 3.2823 | 27.15 | 2 | 587.0 | 8.5 | 85.2 | 1.7 |
| −1 2 4 | 3.2255 | 27.63 | 2 | 374.3 | 3.3 | 146.1 | 4.9 |
| 2 0 4 | 3.0628 | 29.13 | 2 | 478.7 | 4.9 | 53.9 | 0.6 |
| 0 4 −3 | 3.0355 | 29.40 | 2 | 472.1 | 4.7 | 51.8 | 0.5 |
| 2 0 −3 | 2.9538 | 30.23 | 2 | 535.3 | 5.6 | 70.1 | 0.9 |
| 0 4 4 | 2.9445 | 30.33 | 2 | 546.3 | 5.8 | 73.2 | 1.0 |
| 1 −2 5 | 2.9000 | 30.81 | 2 | 186.3 | 0.7 | 94.5 | 1.7 |
| 0 0 6 | 2.7814 | 32.16 | 2 | 643.9 | 7.1 | 193.7 | 6.5 |
| −1 2 5 | 2.7789 | 32.19 | 2 | 246.3 | 1.0 | 112.5 | 2.2 |
| 2 4 1 | 2.7587 | 32.43 | 2 | 1037.0 | 18.2 | 278.8 | 13.2 |
| 2 0 5 | 2.7300 | 32.78 | 2 | 264.2 | 1.2 | 12.7 | 0.0 |
| 2 4 2 | 2.7235 | 32.86 | 2 | 271.8 | 1.2 | 95.3 | 1.5 |
| 2 4 0 | 2.7201 | 32.90 | 2 | 298.1 | 1.5 | 101.3 | 1.7 |
| 0 4 −4 | 2.7088 | 33.04 | 2 | 269.3 | 1.2 | 13.6 | 0.0 |
| 2 −4 0 | 2.6945 | 33.22 | 2 | 1009.5 | 16.4 | 296.9 | 14.3 |
| 2 −4 1 | 2.6802 | 33.41 | 2 | 206.1 | 0.7 | 96.6 | 1.5 |
| 1 2 6 | 2.6632 | 33.63 | 2 | 477.7 | 3.6 | 149.7 | 3.5 |
| 1 2 −5 | 2.6543 | 33.74 | 2 | 483.8 | 3.6 | 152.4 | 3.7 |
| −2 4 1 | 2.6404 | 33.92 | 2 | 416.9 | 2.7 | 156.5 | 3.8 |
| 2 0 −4 | 2.6308 | 34.05 | 2 | 370.0 | 2.1 | 37.3 | 0.2 |
| 0 4 5 | 2.6258 | 34.12 | 2 | 360.9 | 2.0 | 35.4 | 0.2 |
| 1 −2 6 | 2.5210 | 35.58 | 2 | 447.6 | 2.8 | 77.2 | 0.8 |
| 2 0 6 | 2.4329 | 36.92 | 2 | 427.5 | 2.3 | 140.1 | 2.6 |
| −1 2 6 | 2.4250 | 37.04 | 2 | 396.8 | 2.0 | 58.2 | 0.4 |
| 0 4 −5 | 2.4167 | 37.17 | 2 | 418.5 | 2.2 | 138.1 | 2.5 |
| 0 0 7 | 2.3840 | 37.70 | 2 | 177.7 | 0.4 | 98.7 | 1.3 |
| 0 6 −2 | 2.3835 | 37.71 | 2 | 329.1 | 1.3 | 74.0 | 0.7 |
| 2 0 −5 | 2.3471 | 38.32 | 2 | 349.5 | 1.4 | 126.6 | 2.0 |
| 0 4 6 | 2.3446 | 38.36 | 2 | 352.1 | 1.5 | 127.2 | 2.0 |
| 2 −4 4 | 2.3142 | 38.88 | 2 | 309.4 | 1.1 | 92.5 | 1.0 |
| 3 −2 4 | 2.2058 | 40.88 | 2 | 342.5 | 1.2 | 81.8 | 0.7 |
| 1 −6 3 | 2.1885 | 41.22 | 2 | 334.3 | 1.1 | 78.5 | 0.7 |
| 3 2 5 | 2.1465 | 42.06 | 2 | 298.4 | 0.9 | 111.8 | 1.3 |
| −3 2 3 | 2.1274 | 42.46 | 2 | 360.5 | 1.2 | 106.7 | 1.2 |
| 1 6 −3 | 2.1269 | 42.47 | 2 | 271.9 | 0.7 | 106.4 | 1.2 |
| −1 6 4 | 2.1176 | 42.66 | 2 | 357.1 | 1.2 | 106.8 | 1.2 |
| 1 6 5 | 2.0936 | 43.18 | 2 | 255.7 | 0.6 | 101.9 | 1.0 |
| 2 −4 6 | 1.9830 | 45.72 | 2 | 419.3 | 1.4 | 161.8 | 2.4 |
| 2 4 7 | 1.9626 | 46.22 | 2 | 479.5 | 1.8 | 153.2 | 2.1 |
| 2 4 −5 | 1.9548 | 46.41 | 2 | 457.9 | 1.6 | 148.7 | 2.0 |
| 3 −2 6 | 1.9398 | 46.79 | 2 | 291.2 | 0.6 | 120.6 | 1.3 |
| 4 0 1 | 1.9372 | 46.86 | 2 | 767.3 | 4.4 | 235.8 | 4.9 |
| 1 −6 5 | 1.9268 | 47.13 | 2 | 296.1 | 0.6 | 123.8 | 1.3 |
| 0 8 1 | 1.9182 | 47.35 | 2 | 758.0 | 4.2 | 235.0 | 4.7 |
| 4 0 0 | 1.9162 | 47.41 | 2 | 339.9 | 0.8 | 119.7 | 1.2 |
| 0 8 2 | 1.8989 | 47.86 | 2 | 332.6 | 0.8 | 119.1 | 1.2 |
| −2 4 6 | 1.8908 | 48.08 | 2 | 476.6 | 1.6 | 155.6 | 2.0 |
| −3 2 5 | 1.8570 | 49.02 | 2 | 341.1 | 0.8 | 117.7 | 1.1 |
| −1 6 6 | 1.8515 | 49.17 | 2 | 334.7 | 0.8 | 115.5 | 1.1 |
| 3 −6 4 | 1.6792 | 54.61 | 2 | 237.7 | 0.3 | 122.1 | 1.0 |
| 0 8 7 | 1.5566 | 59.32 | 2 | 369.7 | 0.6 | 132.1 | 1.0 |
| 4 8 2 | 1.3794 | 67.90 | 2 | 488.7 | 0.8 | 149.5 | 1.1 |
| 4 −8 0 | 1.3473 | 69.75 | 2 | 473.2 | 0.7 | 191.8 | 1.7 |

## Limits

As a test, six supercells were drawn from the harmonic phonons' own distribution of displacements, with zero-point motion. This is the rms force that the harmonic constants miss in them, as a share of the whole, at the first of 100, 300 and 600 K where it passes 40%. The test's supercell is smaller than the phonons', and has harmonic constants of its own. A large share need not shift an element's mean frequency much.

| T (K) | All atoms of F1 | N | As | Rb | Sr |
| --- | --- | --- | --- | --- | --- |
| 300 | 34% | 36% | 36% | 43% | 24% |
| 600 | 46% | 47% | 48% | 59% | 38% |

Texture, absorption, anomalous scattering and diffuse scattering are left out. Each ordering is periodic, so lines that come only from its order would be weaker, broader or absent in a disordered sample. In F1 46% of the rms force at 600 K isn't harmonic, so its values at that temperature and above are rough. For Rb in F1 43% of the rms force isn't harmonic at 300 K, so that element's motion is rough from there. No separate long-range electric term is added to the phonons, so the splitting of longitudinal from transverse optical modes is missing at Γ and rough near it.


The expansion behind the warm cell proved to hang on the size of the strains used to find it, so that cell and its lines' angles
  are rough.